# Thermoelectric transport: FeCuNiO3, polymorph F1

The bands are VASP's, in r²SCAN, with a Hubbard U where the polymorph has one.

The nominal charges in FeCuNiO3 are Fe +2, Cu +2, Ni +2 and O -2.

## Thermoelectric transport in FeCuNiO3 (F1)

The values are means over the orderings F1-1 (25%) and F1-5 (10%), by the shares that they stand for at 300 K. The other 65% of the polymorph is left out, and may differ. Each is treated as a perfect crystal, so the scattering by disorder among them is left out. The bands, and any rates of scattering, are those of the calculation of the carriers.

## Ordering F1-1

### From the bands alone

The Seebeck coefficient S is the mean entropy that a carrier takes with it, over its charge. It depends on how the time between collisions changes with energy, and not on its size, so with few carriers, all of one kind, the bands nearly settle it. Rigid bands are filled to each doping. Two simple models show how much it hangs on the scattering: one time for all carriers, and a rate in proportion to the density of states, as sound waves give. σ/τ is the conductivity for each second of that one time. A mean S is tr(σS)/tr σ, in which each direction counts by its conductivity, so off-diagonal terms can put it outside the three entries shown. The second model's rate can turn the sign of S, which is that model's doing and no prediction. Where heat excites about as many carriers as the doping gives, electrons and holes cancel in S, which then hangs on the gap and on the ratio of their times.

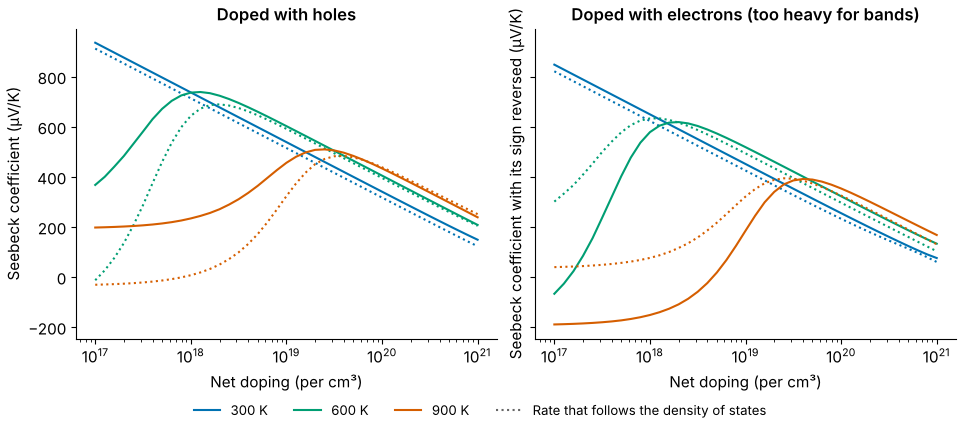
The Seebeck coefficient of ordering F1-1 of FeCuNiO3 (F1) from its bands alone, for grains side by side. Solid lines give every carrier the same time between collisions, and dotted ones a rate of scattering in proportion to the density of states. Where the carriers are too heavy for bands, the values are only formal.

With holes, BoltzTraP2's sums give the following, with S in μV/K:

| T (K) | Net doping per cm³ | Fermi level into the band (eV) | S xx | S yy | S zz | Mean S | Mean S in the second model | σ/τ (S/(m s)) |
| --- | --- | --- | --- | --- | --- | --- | --- | --- |
| 300 | 10¹⁷ | −0.225 | +926 | +948 | +845 | +935 | +912 | 1.17×10¹⁵ |
| 300 | 3×10¹⁷ | −0.197 | +831 | +854 | +750 | +841 | +817 | 3.51×10¹⁵ |
| 300 | 10¹⁸ | −0.166 | +728 | +750 | +647 | +737 | +713 | 1.17×10¹⁶ |
| 300 | 3×10¹⁸ | −0.137 | +633 | +655 | +552 | +642 | +619 | 3.51×10¹⁶ |
| 300 | 10¹⁹ | −0.106 | +529 | +551 | +448 | +538 | +515 | 1.17×10¹⁷ |
| 300 | 3×10¹⁹ | −0.077 | +435 | +456 | +354 | +444 | +420 | 3.50×10¹⁷ |
| 300 | 10²⁰ | −0.045 | +332 | +352 | +251 | +341 | +317 | 1.17×10¹⁸ |
| 300 | 3×10²⁰ | −0.012 | +241 | +256 | +160 | +247 | +223 | 3.49×10¹⁸ |
| 300 | 10²¹ | +0.033 | +147 | +151 | +78 | +149 | +123 | 1.15×10¹⁹ |
| 600 | 10¹⁷ | −0.437 | +803 | +64 | +670 | +368 | −13 | 4.69×10¹⁵ |
| 600 | 3×10¹⁷ | −0.418 | +823 | +340 | +716 | +570 | +268 | 5.73×10¹⁵ |
| 600 | 10¹⁸ | −0.372 | +788 | +674 | +705 | +736 | +644 | 1.19×10¹⁶ |
| 600 | 3×10¹⁸ | −0.318 | +705 | +690 | +626 | +699 | +677 | 3.29×10¹⁶ |
| 600 | 10¹⁹ | −0.256 | +603 | +601 | +525 | +602 | +591 | 1.09×10¹⁷ |
| 600 | 3×10¹⁹ | −0.198 | +509 | +508 | +430 | +508 | +498 | 3.25×10¹⁷ |
| 600 | 10²⁰ | −0.135 | +405 | +404 | +327 | +405 | +395 | 1.08×10¹⁸ |
| 600 | 3×10²⁰ | −0.075 | +311 | +309 | +234 | +310 | +302 | 3.23×10¹⁸ |
| 600 | 10²¹ | −0.002 | +210 | +205 | +136 | +208 | +205 | 1.06×10¹⁹ |
| 900 | 10¹⁷ | −0.456 | +503 | −8 | +473 | +198 | −31 | 1.02×10¹⁷ |
| 900 | 3×10¹⁷ | −0.455 | +506 | +1 | +476 | +206 | −22 | 1.02×10¹⁷ |
| 900 | 10¹⁸ | −0.451 | +517 | +32 | +484 | +234 | +7 | 1.04×10¹⁷ |
| 900 | 3×10¹⁸ | −0.439 | +542 | +116 | +502 | +306 | +92 | 1.10×10¹⁷ |
| 900 | 10¹⁹ | −0.400 | +569 | +339 | +516 | +456 | +323 | 1.50×10¹⁷ |
| 900 | 3×10¹⁹ | −0.332 | +530 | +478 | +471 | +507 | +480 | 3.24×10¹⁷ |
| 900 | 10²⁰ | −0.240 | +437 | +430 | +377 | +434 | +438 | 1.02×10¹⁸ |
| 900 | 3×10²⁰ | −0.152 | +343 | +340 | +285 | +342 | +350 | 3.02×10¹⁸ |
| 900 | 10²¹ | −0.048 | +240 | +237 | +186 | +238 | +251 | 9.89×10¹⁸ |

With four different tenths of the k-points left out of the fit, the mean S at 300 K and 10¹⁹ holes per cm³ is +538.4, +538.3, +538.5 and +538.6.

With electrons, which are too heavy for band transport, so that these are formal values, BoltzTraP2's sums give the following, with S in μV/K:

| T (K) | Net doping per cm³ | Fermi level into the band (eV) | S xx | S yy | S zz | Mean S | Mean S in the second model | σ/τ (S/(m s)) |
| --- | --- | --- | --- | --- | --- | --- | --- | --- |
| 300 | 10¹⁷ | −0.197 | −910 | −846 | −718 | −848 | −821 | 8.07×10¹⁴ |
| 300 | 3×10¹⁷ | −0.169 | −816 | −752 | −624 | −753 | −726 | 2.42×10¹⁵ |
| 300 | 10¹⁸ | −0.138 | −712 | −648 | −520 | −649 | −623 | 8.07×10¹⁵ |
| 300 | 3×10¹⁸ | −0.109 | −618 | −553 | −425 | −555 | −528 | 2.42×10¹⁶ |
| 300 | 10¹⁹ | −0.078 | −517 | −450 | −321 | −451 | −425 | 8.05×10¹⁶ |
| 300 | 3×10¹⁹ | −0.049 | −428 | −355 | −227 | −357 | −332 | 2.41×10¹⁷ |
| 300 | 10²⁰ | −0.014 | −346 | −253 | −123 | −255 | −232 | 7.94×10¹⁷ |
| 300 | 3×10²⁰ | +0.024 | −311 | −161 | −39 | −165 | −149 | 2.31×10¹⁸ |
| 300 | 10²¹ | +0.092 | −259 | −65 | −49 | −76 | −60 | 6.92×10¹⁸ |
| 600 | 10¹⁷ | −0.386 | +726 | −240 | +549 | +67 | −301 | 4.31×10¹⁵ |
| 600 | 3×10¹⁷ | −0.366 | +571 | −452 | +353 | −217 | −488 | 4.61×10¹⁵ |
| 600 | 10¹⁸ | −0.320 | −113 | −635 | −217 | −578 | −633 | 8.12×10¹⁵ |
| 600 | 3×10¹⁸ | −0.266 | −639 | −603 | −459 | −605 | −590 | 2.16×10¹⁶ |
| 600 | 10¹⁹ | −0.204 | −664 | −507 | −412 | −518 | −493 | 7.10×10¹⁶ |
| 600 | 3×10¹⁹ | −0.146 | −581 | −413 | −324 | −425 | −400 | 2.12×10¹⁷ |
| 600 | 10²⁰ | −0.081 | −478 | −310 | −224 | −322 | −297 | 7.02×10¹⁷ |
| 600 | 3×10²⁰ | −0.016 | −379 | −215 | −141 | −229 | −203 | 2.06×10¹⁸ |
| 600 | 10²¹ | +0.075 | −251 | −115 | −86 | −133 | −103 | 6.41×10¹⁸ |
| 900 | 10¹⁷ | −0.386 | +499 | −16 | +471 | +189 | −39 | 1.01×10¹⁷ |
| 900 | 3×10¹⁷ | −0.385 | +496 | −25 | +468 | +181 | −48 | 1.01×10¹⁷ |
| 900 | 10¹⁸ | −0.380 | +482 | −54 | +458 | +152 | −76 | 1.00×10¹⁷ |
| 900 | 3×10¹⁸ | −0.368 | +435 | −134 | +422 | +66 | −152 | 9.85×10¹⁶ |
| 900 | 10¹⁹ | −0.329 | +205 | −317 | +241 | −185 | −321 | 1.10×10¹⁷ |
| 900 | 3×10¹⁹ | −0.261 | −273 | −404 | −145 | −383 | −393 | 2.04×10¹⁷ |
| 900 | 10²⁰ | −0.168 | −434 | −340 | −273 | −353 | −325 | 6.14×10¹⁷ |
| 900 | 3×10²⁰ | −0.077 | −366 | −250 | −218 | −267 | −234 | 1.79×10¹⁸ |
| 900 | 10²¹ | +0.040 | −251 | −149 | −154 | −168 | −131 | 5.56×10¹⁸ |

With four different tenths of the k-points left out of the fit, the mean S at 300 K and 10¹⁹ electrons per cm³ is −451.2, −451.4, −451.1 and −451.1.

## Ordering F1-5

### From the bands alone

The Seebeck coefficient S is the mean entropy that a carrier takes with it, over its charge. It depends on how the time between collisions changes with energy, and not on its size, so with few carriers, all of one kind, the bands nearly settle it. Rigid bands are filled to each doping. Two simple models show how much it hangs on the scattering: one time for all carriers, and a rate in proportion to the density of states, as sound waves give. σ/τ is the conductivity for each second of that one time. A mean S is tr(σS)/tr σ, in which each direction counts by its conductivity, so off-diagonal terms can put it outside the three entries shown. The second model's rate can turn the sign of S, which is that model's doing and no prediction. Where heat excites about as many carriers as the doping gives, electrons and holes cancel in S, which then hangs on the gap and on the ratio of their times.

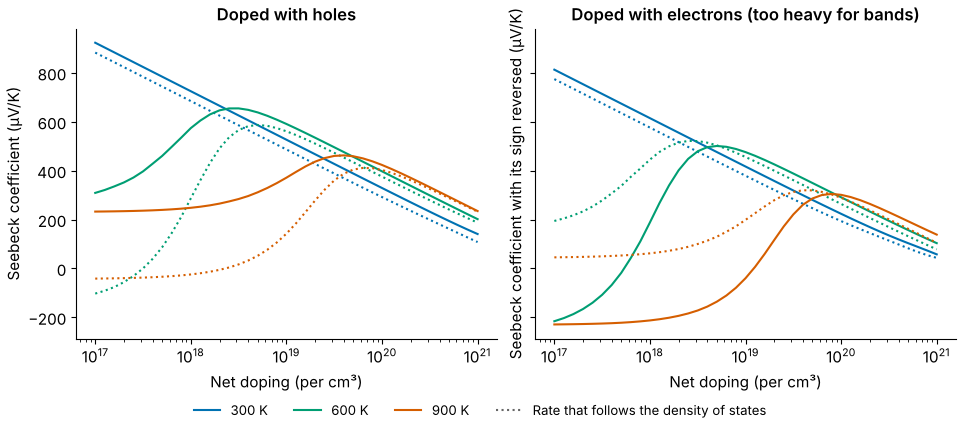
The Seebeck coefficient of ordering F1-5 of FeCuNiO3 (F1) from its bands alone, for grains side by side. Solid lines give every carrier the same time between collisions, and dotted ones a rate of scattering in proportion to the density of states. Where the carriers are too heavy for bands, the values are only formal.

With holes, BoltzTraP2's sums give the following, with S in μV/K:

| T (K) | Net doping per cm³ | Fermi level into the band (eV) | S xx | S yy | S zz | Mean S | Mean S in the second model | σ/τ (S/(m s)) |
| --- | --- | --- | --- | --- | --- | --- | --- | --- |
| 300 | 10¹⁷ | −0.216 | +927 | +922 | +839 | +923 | +883 | 1.28×10¹⁵ |
| 300 | 3×10¹⁷ | −0.187 | +833 | +827 | +744 | +829 | +788 | 3.85×10¹⁵ |
| 300 | 10¹⁸ | −0.156 | +729 | +724 | +640 | +725 | +685 | 1.28×10¹⁶ |
| 300 | 3×10¹⁸ | −0.128 | +634 | +629 | +546 | +630 | +590 | 3.85×10¹⁶ |
| 300 | 10¹⁹ | −0.096 | +531 | +525 | +442 | +527 | +487 | 1.28×10¹⁷ |
| 300 | 3×10¹⁹ | −0.068 | +436 | +431 | +348 | +432 | +393 | 3.84×10¹⁷ |
| 300 | 10²⁰ | −0.035 | +332 | +329 | +245 | +329 | +292 | 1.27×10¹⁸ |
| 300 | 3×10²⁰ | −0.003 | +238 | +237 | +153 | +236 | +203 | 3.76×10¹⁸ |
| 300 | 10²¹ | +0.043 | +138 | +145 | +66 | +141 | +108 | 1.20×10¹⁹ |
| 600 | 10¹⁷ | −0.382 | +131 | +771 | −534 | +309 | −103 | 1.20×10¹⁶ |
| 600 | 3×10¹⁷ | −0.374 | +227 | +769 | −510 | +391 | −8 | 1.27×10¹⁶ |
| 600 | 10¹⁸ | −0.350 | +474 | +750 | −364 | +574 | +287 | 1.69×10¹⁶ |
| 600 | 3×10¹⁸ | −0.306 | +628 | +692 | +118 | +655 | +561 | 3.58×10¹⁶ |
| 600 | 10¹⁹ | −0.246 | +584 | +599 | +454 | +591 | +561 | 1.12×10¹⁷ |
| 600 | 3×10¹⁹ | −0.189 | +495 | +506 | +426 | +500 | +477 | 3.33×10¹⁷ |
| 600 | 10²⁰ | −0.125 | +392 | +403 | +331 | +397 | +376 | 1.10×10¹⁸ |
| 600 | 3×10²⁰ | −0.065 | +298 | +309 | +239 | +303 | +283 | 3.28×10¹⁸ |
| 600 | 10²¹ | +0.008 | +195 | +208 | +147 | +202 | +187 | 1.06×10¹⁹ |
| 900 | 10¹⁷ | −0.398 | +85 | +548 | −354 | +233 | −42 | 1.79×10¹⁷ |
| 900 | 3×10¹⁷ | −0.398 | +89 | +548 | −353 | +236 | −38 | 1.79×10¹⁷ |
| 900 | 10¹⁸ | −0.395 | +103 | +549 | −351 | +248 | −25 | 1.81×10¹⁷ |
| 900 | 3×10¹⁸ | −0.389 | +143 | +551 | −342 | +282 | +13 | 1.87×10¹⁷ |
| 900 | 10¹⁹ | −0.366 | +261 | +549 | −298 | +371 | +142 | 2.18×10¹⁷ |
| 900 | 3×10¹⁹ | −0.316 | +413 | +516 | −87 | +459 | +352 | 3.61×10¹⁷ |
| 900 | 10²⁰ | −0.230 | +414 | +433 | +266 | +423 | +403 | 1.01×10¹⁸ |
| 900 | 3×10²⁰ | −0.143 | +332 | +341 | +288 | +337 | +329 | 2.97×10¹⁸ |
| 900 | 10²¹ | −0.039 | +230 | +238 | +209 | +235 | +232 | 9.63×10¹⁸ |

With four different tenths of the k-points left out of the fit, the mean S at 300 K and 10¹⁹ holes per cm³ is +527.3, +526.3, +527.1 and +526.0.

With electrons, which are too heavy for band transport, so that these are formal values, BoltzTraP2's sums give the following, with S in μV/K:

| T (K) | Net doping per cm³ | Fermi level into the band (eV) | S xx | S yy | S zz | Mean S | Mean S in the second model | σ/τ (S/(m s)) |
| --- | --- | --- | --- | --- | --- | --- | --- | --- |
| 300 | 10¹⁷ | −0.189 | −842 | −766 | −782 | −813 | −774 | 8.26×10¹⁴ |
| 300 | 3×10¹⁷ | −0.161 | −748 | −672 | −687 | −718 | −680 | 2.48×10¹⁵ |
| 300 | 10¹⁸ | −0.130 | −644 | −569 | −583 | −615 | −576 | 8.26×10¹⁵ |
| 300 | 3×10¹⁸ | −0.101 | −549 | −474 | −489 | −520 | −482 | 2.47×10¹⁶ |
| 300 | 10¹⁹ | −0.070 | −446 | −371 | −385 | −417 | −379 | 8.20×10¹⁶ |
| 300 | 3×10¹⁹ | −0.040 | −352 | −279 | −290 | −323 | −288 | 2.43×10¹⁷ |
| 300 | 10²⁰ | −0.005 | −249 | −185 | −186 | −223 | −194 | 7.72×10¹⁷ |
| 300 | 3×10²⁰ | +0.035 | −158 | −123 | −96 | −139 | −117 | 2.09×10¹⁸ |
| 300 | 10²¹ | +0.111 | −64 | −161 | −13 | −58 | −43 | 5.82×10¹⁸ |
| 600 | 10¹⁷ | −0.327 | +29 | +771 | −551 | +216 | −194 | 1.15×10¹⁶ |
| 600 | 3×10¹⁷ | −0.320 | −73 | +764 | −561 | +116 | −272 | 1.13×10¹⁶ |
| 600 | 10¹⁸ | −0.296 | −338 | +704 | −563 | −188 | −445 | 1.22×10¹⁶ |
| 600 | 3×10¹⁸ | −0.251 | −527 | +300 | −518 | −473 | −522 | 2.16×10¹⁶ |
| 600 | 10¹⁹ | −0.191 | −494 | −397 | −431 | −476 | −456 | 6.42×10¹⁶ |
| 600 | 3×10¹⁹ | −0.133 | −406 | −498 | −339 | −393 | −366 | 1.89×10¹⁷ |
| 600 | 10²⁰ | −0.068 | −303 | −428 | −236 | −291 | −264 | 6.19×10¹⁷ |
| 600 | 3×10²⁰ | −0.001 | −208 | −355 | −140 | −199 | −173 | 1.77×10¹⁸ |
| 600 | 10²¹ | +0.097 | −105 | −278 | −31 | −103 | −78 | 5.06×10¹⁸ |
| 900 | 10¹⁷ | −0.318 | +81 | +547 | −354 | +229 | −45 | 1.78×10¹⁷ |
| 900 | 3×10¹⁷ | −0.318 | +77 | +547 | −355 | +226 | −49 | 1.77×10¹⁷ |
| 900 | 10¹⁸ | −0.315 | +63 | +546 | −357 | +213 | −62 | 1.76×10¹⁷ |
| 900 | 3×10¹⁸ | −0.309 | +23 | +541 | −362 | +175 | −97 | 1.72×10¹⁷ |
| 900 | 10¹⁹ | −0.286 | −106 | +508 | −366 | +40 | −199 | 1.69×10¹⁷ |
| 900 | 3×10¹⁹ | −0.235 | −291 | +303 | −342 | −211 | −311 | 2.15×10¹⁷ |
| 900 | 10²⁰ | −0.148 | −316 | −239 | −263 | −301 | −289 | 5.27×10¹⁷ |
| 900 | 3×10²⁰ | −0.056 | −236 | −360 | −171 | −234 | −205 | 1.47×10¹⁸ |
| 900 | 10²¹ | +0.066 | −134 | −276 | −61 | −138 | −105 | 4.29×10¹⁸ |

With four different tenths of the k-points left out of the fit, the mean S at 300 K and 10¹⁹ electrons per cm³ is −416.9, −416.7, −416.8 and −416.7.

### Limits

The error bar on a Seebeck coefficient from the bands alone is its largest change when a tenth of the k-points is left out of the fit. That covers the sampling alone, and not the functional or the model. Along [0 0 −1] the holes' mass is over 3, so their motion that way would be by hopping, and band transport's values along it aren't to be believed. Two of the holes' bands meet within 0.1 eV of the edge. The series rounds such a crossing, which can move the mass by more than its error bar. U − J is 2.8 eV on Fe d, as fixed by matching HSE06's moment in this compound; 2.4 eV on Ni d, as fixed by matching HSE06's moment in this compound. For F1-1: The moments were started opposed, as in the lowest of the calculated orders that fit this cell, and the cell ended with 10.0 μB. That state is kept at every temperature. That parts the two spins' edges by 43 meV for holes and 48 meV for electrons. For F1-5: The moments were started parallel, which needn't be the lowest order, and the cell ended with 28.0 μB. That state is kept at every temperature. That parts the two spins' edges by 61 meV for holes and over 1.2 eV for electrons. So these orderings differ in spin order too, which may cause some of the differences between their values. Once heat disorders the moments both spins would count alike, which can double a band's effective density of states and add up to (k/e) ln 2 to the size of its Seebeck coefficient. Any open shell's filling is the one in which the run settled, and wasn't compared with others. Ordering F1-4 was tried too, and gave no values. The calculation did not end in the time allowed. No power factor is given. Moments that heat has disordered would scatter the carriers and change their bands, which this calculation leaves out. The electrons are so heavy that they may hop, and the Seebeck coefficient of a band then doesn't apply. The bands are taken as rigid, and as they are at 0 K. Whether the crystal can be doped so far, or survives these temperatures, isn't decided here.
